# Inelastic neutron scattering: Si3SnHgSe9, polymorph S58

The nominal charges in Si3SnHgSe9 are Si +4, Sn +4, Hg +2 and Se -2.

The phonons here are calculated in the learned interatomic potential that was used for the structure search.

A neutron that creates a phonon loses that phonon's energy, so the scattering at each momentum transfer Q maps the spectrum. For one mode of angular frequency ω and eigenvector e, the strength is |Σ b·exp(−Q·U·Q/2)·(Q·e)/√m|²·(n + 1)·ħ/(2ω). Σ runs over the primitive cell's N atoms, b is the natural element's coherent scattering length in pymatgen's table, U the atom's mean square displacement, m its mass and n the mode's occupation. The dynamical matrix is taken at Q with the atoms' positions in its phases, so e already holds the phase factor through which the atoms interfere. S(Q, E) is the sum of the strengths in an energy bin, averaged over the directions of Q, and divided by N and by the bin's width. Modes under 0.1 THz are left out.

## Polymorph S58

The phonons are the learned potential's, from a supercell of 1624 atoms. In each of 40 shells of Q, 0.25 1/Å thick, 100 vectors were drawn at random. The table gives S(Q, E) in thousandths of fm² per meV and atom, averaged over ranges of Q in 1/Å. Empty rows are skipped. Below the optical modes the scattering comes from few of the vectors, and is the least sure. Warming fills the low modes, but its thermal factor also weakens every one-phonon line, so the warm spectrum can lie under the cold one at high energies.

| Energy (meV) | 20 K, Q 0 to 2 | 20 K, Q 2 to 4 | 20 K, Q 4 to 6 | 20 K, Q 6 to 8 | 20 K, Q 8 to 10 | 300 K, Q 2 to 10 |
| --- | --- | --- | --- | --- | --- | --- |
| 0.0 to 1.8 | 5.6 | 40.4 | 84.1 | 100.8 | 219.6 | 536.3 |
| 1.8 to 3.6 | 11.8 | 120.1 | 272.5 | 521.4 | 772.9 | 1078.2 |
| 3.6 to 5.4 | 15.2 | 140.4 | 330.3 | 592.4 | 920.8 | 1083.6 |
| 5.4 to 7.3 | 12.5 | 118.1 | 273.8 | 485.3 | 741.5 | 741.0 |
| 7.3 to 9.1 | 8.3 | 71.4 | 173.3 | 319.4 | 487.0 | 398.5 |
| 9.1 to 10.9 | 5.6 | 53.2 | 125.8 | 234.7 | 360.0 | 263.4 |
| 10.9 to 12.7 | 4.3 | 41.5 | 97.8 | 180.9 | 282.6 | 189.5 |
| 12.7 to 14.5 | 3.3 | 34.8 | 80.6 | 149.8 | 234.2 | 144.6 |
| 14.5 to 16.3 | 2.7 | 25.6 | 62.7 | 116.3 | 182.9 | 105.7 |
| 16.3 to 18.2 | 3.4 | 31.3 | 80.4 | 147.7 | 229.3 | 123.4 |
| 18.2 to 20.0 | 0.0 | 0.1 | 0.2 | 0.2 | 0.4 | 0.2 |
| 20.0 to 21.8 | 1.1 | 10.0 | 23.5 | 44.3 | 73.0 | 35.2 |
| 21.8 to 23.6 | 1.3 | 8.6 | 22.0 | 41.1 | 65.2 | 28.3 |
| 23.6 to 25.4 | 2.1 | 12.6 | 36.0 | 62.1 | 96.1 | 39.4 |
| 25.4 to 27.2 | 1.8 | 9.1 | 27.4 | 50.0 | 76.9 | 29.8 |
| 27.2 to 29.1 | 2.1 | 11.1 | 32.1 | 59.3 | 89.4 | 35.1 |
| 29.1 to 30.9 | 2.5 | 11.6 | 32.3 | 62.4 | 92.0 | 35.8 |
| 30.9 to 32.7 | 1.0 | 4.4 | 12.0 | 25.9 | 37.7 | 12.9 |
| 32.7 to 34.5 | 0.0 | 0.0 | 0.0 | 0.0 | 0.1 | 0.0 |
| 41.8 to 43.6 | 0.4 | 1.6 | 5.2 | 9.2 | 13.4 | 5.0 |
| 43.6 to 45.4 | 0.4 | 1.6 | 5.1 | 9.4 | 13.0 | 4.9 |
| 47.2 to 49.0 | 0.0 | 0.3 | 0.8 | 1.3 | 2.0 | 0.7 |
| 49.0 to 50.8 | 0.7 | 3.7 | 10.9 | 19.6 | 29.0 | 10.2 |
| 50.8 to 52.7 | 1.2 | 4.6 | 15.6 | 26.9 | 39.2 | 13.7 |
| 52.7 to 54.5 | 0.6 | 2.5 | 8.3 | 14.8 | 19.5 | 7.3 |
| 54.5 to 56.3 | 0.6 | 2.3 | 7.2 | 12.2 | 18.7 | 6.5 |
| 56.3 to 58.1 | 0.7 | 2.7 | 9.1 | 16.1 | 21.9 | 7.7 |
| 58.1 to 59.9 | 0.6 | 2.7 | 7.9 | 15.1 | 20.6 | 7.0 |
| 59.9 to 61.7 | 0.3 | 1.0 | 3.5 | 6.3 | 8.8 | 3.0 |
| 61.7 to 63.6 | 0.1 | 0.3 | 0.9 | 1.4 | 2.4 | 0.8 |
| 63.6 to 65.4 | 0.0 | 0.1 | 0.4 | 0.8 | 1.0 | 0.4 |
| 65.4 to 67.2 | 0.0 | 0.1 | 0.3 | 0.9 | 0.7 | 0.3 |
| 67.2 to 69.0 | 0.0 | 0.1 | 0.2 | 0.3 | 0.6 | 0.2 |
| 69.0 to 70.8 | 0.0 | 0.0 | 0.0 | 0.0 | 0.0 | 0.0 |

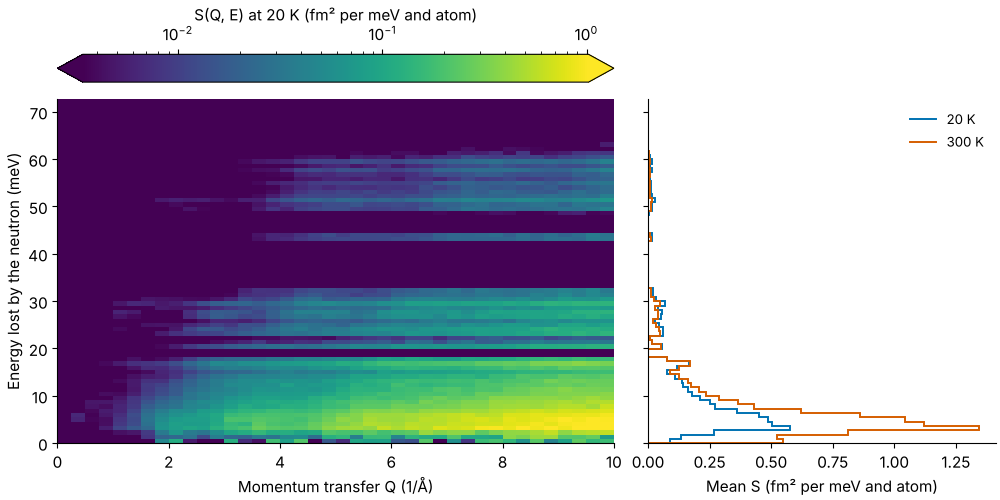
The coherent one-phonon scattering by a powder of S58 at 20 K (left, on a logarithmic scale), and its mean over Q from 2 to 10 1/Å at two temperatures (right). The speckle comes from sampling 100 vectors in each shell of Q.

These are the peaks of the mean spectrum at 20 K. A peak is a bin, 0.91 meV wide, that stands over three combined standard errors above the dip between it and any higher one. The search starts after the first bin that lies wholly above 0.1 THz, and at most the ten highest are listed.

| Energy (meV) | THz | S (fm² per meV and atom) | Standard error of S over ten batches of directions |
| --- | --- | --- | --- |
| 3.2 | 0.77 | 0.5749 | ±0.0090 |
| 16.8 | 4.06 | 0.1675 | ±0.0015 |
| 20.4 | 4.94 | 0.0579 | ±0.0011 |
| 24.1 | 5.82 | 0.0601 | ±0.0010 |
| 27.7 | 6.70 | 0.0571 | ±0.0008 |
| 29.5 | 7.14 | 0.0671 | ±0.0009 |
| 43.1 | 10.43 | 0.0147 | ±0.0004 |
| 51.3 | 12.41 | 0.0284 | ±0.0004 |
| 57.7 | 13.94 | 0.0154 | ±0.0002 |
| 59.5 | 14.38 | 0.0151 | ±0.0003 |

## Limits

As a test, six supercells were drawn from the harmonic phonons' own distribution of displacements, with zero-point motion. This is the rms force that the harmonic constants miss in them, as a share of the whole, at the first of 100, 300 and 600 K where it passes 40%. The test's supercell is smaller than the phonons', and has harmonic constants of its own. A large share need not shift an element's mean frequency much.

| T (K) | All atoms of S58 | Si | Se | Sn | Hg |
| --- | --- | --- | --- | --- | --- |
| 300 | 24% | 21% | 24% | 21% | 44% |

The bars cover the sampling alone. Incoherent scattering, absorption, scattering by several phonons and the modes' widths are left out, as is which Q and E an instrument can reach. With the force constants interpolated between the supercell's own wave vectors, S58 has imaginary modes down to 0.56i THz, which are left out of any sum that meets them. At q = (−1/8, −1/8, 1/8) in the conventional cell's reciprocal axes, interpolation gives 0.56i THz, and a supercell that holds that wave vector gives 0.34 THz. So that mode is an artefact of the interpolation. False softness tends to overstate the atoms' thermal motion, and makes other values that hang on the lowest modes less sure. For Hg in S58 44% of the rms force isn't harmonic at 300 K, so that element's motion is rough from there. No separate long-range electric term is added to the phonons, so the splitting of longitudinal from transverse optical modes is missing at Γ and rough near it. Neutrons are strongly absorbed by natural Hg, and that absorption is left out.
